# Thermal expansion and heat capacity: Zn3BP3O12, polymorph S1

The nominal charges in Zn3BP3O12 are Zn +2, B +3, P +5 and O -2.

The phonons here are calculated in the learned interatomic potential that was used for the structure search.

A harmonic crystal doesn't expand. A real one does because its frequencies change with strain, so that straining it can lower the phonons' free energy at the cost of some elastic energy. Two routes are taken. The first expands to first order about the static structure, which gives every direction. The second finds the least of the free energy over several volumes, which also gives the bulk modulus against temperature, but it keeps the static shape of the cell at each volume. Neither includes the change of frequency that the phonons' own amplitudes bring.

## Polymorph S1

The structure (Cc, 38 atoms) was taken from DFT and relaxed again in the learned potential, since phonons need a structure at rest in the forces that are used. Its volume went from 11.127 to 11.230 Å³ per atom, a change of 0.9%, and the furthest that an atom moved within the cell was 0.075 Å. The conventional cell is then a = 7.148, b = 13.995 and c = 8.688 Å, with α = 90.0°, β = 100.9° and γ = 90.0°.

The force constants come from moving each of the 38 atoms of the primitive cell by ±0.02 Å along three axes, in a supercell of 3382 atoms whose shortest repeat is 35.1 Å. On a mesh of 8×8×6 wave vectors, which avoids Γ, the frequencies reach 39.35 THz and average 15.85 THz. As interpolated, the lowest is imaginary, at 0.33i THz, and the 0.00% of the modes that are imaginary or under 0.1 THz are left out of every sum.

The softest interpolated modes were calculated again in supercells that hold their wave vectors, which are given in the conventional cell's reciprocal axes.

| q | Atoms in the supercell | Lowest mode as interpolated (THz) | Calculated directly (THz) |
| --- | --- | --- | --- |
| (−2/31, −2/31, −3/31) | 1178 | 0.33i | 0.51 |

The mesh's modes are spread as follows, per atom of the crystal. Each mode is divided among the elements by their shares of its kinetic energy.

| Frequency (THz) | All | B | O | P | Zn |
| --- | --- | --- | --- | --- | --- |
| 0.00 to 1.31 | 0.0166 | 0.0003 | 0.0063 | 0.0025 | 0.0074 |
| 1.31 to 2.62 | 0.1568 | 0.0018 | 0.0613 | 0.0188 | 0.0749 |
| 2.62 to 3.94 | 0.2127 | 0.0020 | 0.0894 | 0.0207 | 0.1005 |
| 3.94 to 5.25 | 0.2242 | 0.0017 | 0.1098 | 0.0204 | 0.0923 |
| 5.25 to 6.56 | 0.2081 | 0.0019 | 0.1119 | 0.0182 | 0.0761 |
| 6.56 to 7.87 | 0.1683 | 0.0018 | 0.1073 | 0.0179 | 0.0413 |
| 7.87 to 9.18 | 0.1199 | 0.0011 | 0.0787 | 0.0132 | 0.0269 |
| 9.18 to 10.49 | 0.1593 | 0.0015 | 0.1189 | 0.0191 | 0.0198 |
| 10.49 to 11.81 | 0.1022 | 0.0017 | 0.0776 | 0.0146 | 0.0083 |
| 11.81 to 13.12 | 0.0954 | 0.0022 | 0.0699 | 0.0127 | 0.0106 |
| 13.12 to 14.43 | 0.1356 | 0.0029 | 0.1149 | 0.0134 | 0.0044 |
| 14.43 to 15.74 | 0.1657 | 0.0051 | 0.1341 | 0.0231 | 0.0034 |
| 15.74 to 17.05 | 0.0772 | 0.0040 | 0.0535 | 0.0185 | 0.0012 |
| 17.05 to 18.36 | 0.1053 | 0.0031 | 0.0764 | 0.0242 | 0.0016 |
| 18.36 to 19.68 | 0.1283 | 0.0048 | 0.0969 | 0.0246 | 0.0021 |
| 19.68 to 20.99 | 0.0966 | 0.0037 | 0.0718 | 0.0194 | 0.0016 |
| 20.99 to 22.30 | 0.0382 | 0.0007 | 0.0264 | 0.0110 | 0.0002 |
| 24.92 to 26.23 | 0.0526 | 0.0295 | 0.0196 | 0.0034 | 0.0001 |
| 26.23 to 27.55 | 0.0526 | 0.0016 | 0.0398 | 0.0112 | 0.0001 |
| 27.55 to 28.86 | 0.0526 | 0.0166 | 0.0329 | 0.0029 | 0.0001 |
| 28.86 to 30.17 | 0.0526 | 0.0085 | 0.0358 | 0.0083 | 0.0001 |
| 30.17 to 31.48 | 0.1454 | 0.0118 | 0.0906 | 0.0429 | 0.0001 |
| 31.48 to 32.79 | 0.0658 | 0.0116 | 0.0386 | 0.0155 | 0.0001 |
| 32.79 to 34.10 | 0.1227 | 0.0174 | 0.0801 | 0.0250 | 0.0002 |
| 34.10 to 35.42 | 0.0955 | 0.0094 | 0.0615 | 0.0245 | 0.0001 |
| 35.42 to 36.73 | 0.0443 | 0.0080 | 0.0260 | 0.0103 | 0.0000 |
| 36.73 to 38.04 | 0.0532 | 0.0016 | 0.0320 | 0.0195 | 0.0000 |
| 38.04 to 39.35 | 0.0521 | 0.0017 | 0.0326 | 0.0177 | 0.0001 |

### Heat capacity and entropy

With x = hν/kT, a mode adds k·x²eˣ/(eˣ − 1)² to the heat capacity, k[x/(eˣ − 1) − ln(1 − e⁻ˣ)] to the entropy, and hν/2 + kT ln(1 − e⁻ˣ) to the free energy. These are averaged over the mesh, and given per atom. The mean square frequency is 374.70 THz², which corresponds to a Debye temperature of (h/k)·√(5⟨ν²⟩/3) = 1199 K.

| T (K) | Free energy (meV) | Energy (meV) | Entropy (k) | Cv (k) | Cv (J/(g K)) |
| --- | --- | --- | --- | --- | --- |
| 0 | 98.31 | 98.31 | 0.0000 | 0.0000 | 0.0000 |
| 30 | 98.28 | 98.40 | 0.0468 | 0.1230 | 0.0395 |
| 40 | 98.22 | 98.54 | 0.0949 | 0.2172 | 0.0697 |
| 50 | 98.11 | 98.77 | 0.1540 | 0.3171 | 0.1019 |
| 75 | 97.59 | 99.72 | 0.3291 | 0.5589 | 0.1795 |
| 100 | 96.68 | 101.16 | 0.5200 | 0.7742 | 0.2487 |
| 125 | 95.35 | 103.04 | 0.7137 | 0.9652 | 0.3100 |
| 150 | 93.61 | 105.31 | 0.9050 | 1.1358 | 0.3648 |
| 200 | 88.91 | 110.85 | 1.2731 | 1.4272 | 0.4584 |
| 250 | 82.67 | 117.53 | 1.6182 | 1.6672 | 0.5355 |
| 300 | 75.00 | 125.16 | 1.9404 | 1.8675 | 0.5998 |
| 350 | 65.98 | 133.58 | 2.2413 | 2.0350 | 0.6536 |
| 400 | 55.71 | 142.66 | 2.5224 | 2.1744 | 0.6984 |
| 450 | 44.27 | 152.28 | 2.7854 | 2.2902 | 0.7356 |
| 500 | 31.73 | 162.36 | 3.0318 | 2.3861 | 0.7664 |
| 600 | 3.63 | 183.59 | 3.4806 | 2.5324 | 0.8134 |
| 700 | −28.11 | 205.88 | 3.8791 | 2.6351 | 0.8463 |
| 800 | −63.10 | 228.93 | 4.2361 | 2.7089 | 0.8700 |
| 900 | −101.02 | 252.51 | 4.5584 | 2.7631 | 0.8875 |
| 1000 | −141.58 | 276.51 | 4.8518 | 2.8040 | 0.9006 |

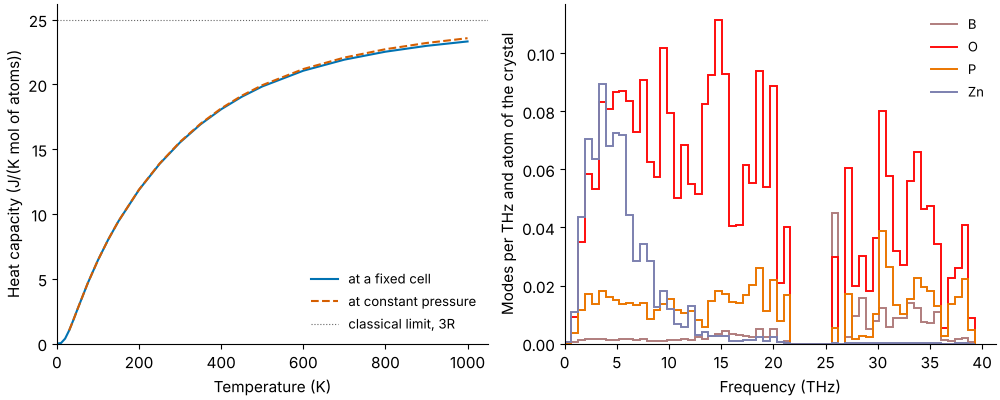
The lattice's heat capacity in S1 (left), and the density of the phonons from which it comes, divided among the elements by their shares of each mode's kinetic energy (right).

### Stiffness

The cell was strained by ±0.6% in each of the six Voigt directions, with shears as engineering strains, and its atoms were relaxed each time. x, y and z are the Cartesian axes in which the conventional cell's unit vectors are a = (−1.000, 0.000, 0.000), b = (0.000, 1.000, 0.000), c = (0.189, 0.000, −0.982). Stresses are in GPa, and positive in tension.

| Strain | xx | yy | zz | yz | xz | xy | Energy (meV/atom) | Largest shift (Å) |
| --- | --- | --- | --- | --- | --- | --- | --- | --- |
| +xx | 0.554 | 0.388 | 0.256 | 0.000 | −0.112 | 0.000 | 0.117 | 0.021 |
| −xx | −0.555 | −0.401 | −0.262 | 0.000 | 0.124 | 0.000 | 0.117 | 0.020 |
| +yy | 0.390 | 0.906 | 0.353 | 0.000 | −0.020 | 0.000 | 0.191 | 0.023 |
| −yy | −0.402 | −0.913 | −0.361 | 0.000 | 0.023 | 0.000 | 0.196 | 0.024 |
| +zz | 0.256 | 0.353 | 0.837 | 0.000 | −0.027 | 0.000 | 0.180 | 0.018 |
| −zz | −0.263 | −0.361 | −0.844 | 0.000 | 0.030 | 0.000 | 0.177 | 0.018 |
| +yz | 0.000 | 0.001 | 0.001 | 0.233 | −0.002 | 0.007 | 0.053 | 0.010 |
| −yz | 0.000 | 0.001 | 0.001 | −0.233 | −0.002 | −0.007 | 0.053 | 0.010 |
| +xz | −0.113 | −0.021 | −0.028 | 0.000 | 0.190 | 0.000 | 0.044 | 0.015 |
| −xz | 0.122 | 0.022 | 0.028 | 0.000 | −0.189 | 0.000 | 0.040 | 0.015 |
| +xy | 0.000 | −0.001 | 0.001 | 0.007 | 0.000 | 0.291 | 0.065 | 0.009 |
| −xy | 0.000 | −0.001 | 0.001 | −0.007 | 0.000 | −0.291 | 0.065 | 0.009 |

Each column of the stiffness is the difference between two such stresses over 0.012. So C₁₁ = (0.554 − (−0.555))/0.012 = 92.5 GPa. Making the matrix symmetric and giving it the relaxed structure's symmetry changes no entry by more than 0.2 GPa.

| C (GPa) | xx | yy | zz | yz | xz | xy |
| --- | --- | --- | --- | --- | --- | --- |
| xx | 92.5 | 65.9 | 43.2 | 0.0 | −19.7 | 0.0 |
| yy | 65.9 | 151.6 | 59.5 | 0.0 | −3.5 | 0.0 |
| zz | 43.2 | 59.5 | 140.0 | 0.0 | −4.7 | 0.0 |
| yz | 0.0 | 0.0 | 0.0 | 38.8 | 0.0 | 1.2 |
| xz | −19.7 | −3.5 | −4.7 | 0.0 | 31.6 | 0.0 |
| xy | 0.0 | 0.0 | 0.0 | 1.2 | 0.0 | 48.5 |

Its least eigenvalue is 22.6 GPa, so it resists every strain. Its inverse is the compliance S, and one over the sum of S's upper left nine entries is the static bulk modulus under even pressure, 68.3 GPa.

### Grüneisen parameters

The force constants were calculated again in each of the twelve strained cells. A mode with eigenvector e and angular frequency ω then has γᵢ = −⟨e|∂D/∂εᵢ|e⟩/(2ω²) = −∂ln ω/∂εᵢ, where D is the dynamical matrix, and its volume parameter is the mean of γ along x, y and z. The optical modes at Γ are these. Each tensor is given the relaxed structure's symmetry, since a supercell can have less. Modes within 0.005 THz share their mean. No separate long-range electric term is added to the phonons, so the splitting of longitudinal from transverse optical modes is missing at Γ and rough near it.

| Mode | THz | Mostly | γ xx | γ yy | γ zz | γ volume |
| --- | --- | --- | --- | --- | --- | --- |
| 4 | 1.89 | O 45% | −2.78 | 0.32 | −3.69 | −2.05 |
| 5 | 1.95 | O 48% | 0.74 | −3.80 | −0.35 | −1.14 |
| 6 | 2.57 | Zn 59% | −1.01 | −1.19 | 0.46 | −0.58 |
| 7 | 2.65 | Zn 48% | −0.45 | −2.47 | −0.02 | −0.98 |
| 8 | 2.69 | Zn 60% | −0.41 | −0.17 | 0.60 | 0.01 |
| 9 | 3.00 | Zn 53% | 0.77 | −0.01 | 0.75 | 0.50 |
| 10 | 3.47 | Zn 46% | 0.73 | −0.02 | 1.05 | 0.59 |
| 11 | 3.50 | Zn 49% | 1.14 | 0.80 | 1.41 | 1.12 |
| 12 | 3.57 | O 46% | 0.88 | −0.49 | −0.01 | 0.13 |
| 13 | 3.77 | Zn 61% | 0.31 | −0.04 | −0.04 | 0.08 |
| 14 | 3.80 | Zn 56% | −0.41 | −0.66 | 0.28 | −0.26 |
| 15 | 3.96 | Zn 51% | 0.83 | 0.23 | 0.84 | 0.63 |
| 16 | 4.13 | O 60% | 0.76 | 0.09 | 0.46 | 0.44 |
| 17 | 4.14 | O 60% | 0.73 | −0.54 | 0.74 | 0.31 |
| 18 | 4.36 | O 65% | 0.81 | −0.17 | 0.73 | 0.46 |
| 19 | 4.41 | O 55% | 0.96 | 0.41 | −0.36 | 0.34 |
| 20 | 4.66 | Zn 47% | 1.15 | 0.79 | 0.87 | 0.94 |
| 21 | 4.81 | O 55% | 1.28 | 0.27 | 0.96 | 0.84 |
| 22 | 5.10 | Zn 55% | 0.53 | 0.94 | 0.59 | 0.69 |
| 23 | 5.17 | Zn 69% | 0.92 | 1.73 | 0.92 | 1.19 |
| 24 | 5.29 | O 58% | 0.85 | 0.49 | 1.16 | 0.83 |
| 25 | 5.32 | Zn 55% | 1.79 | 1.20 | 1.52 | 1.50 |
| 26 | 5.59 | Zn 69% | 0.14 | 0.79 | 0.69 | 0.54 |
| 27 | 5.64 | O 47% | 1.12 | 0.16 | 0.81 | 0.70 |
| 28 | 5.75 | O 70% | 1.25 | 0.49 | 1.16 | 0.96 |
| 29 | 5.77 | O 78% | 0.56 | 1.79 | 1.68 | 1.34 |
| 30 | 6.34 | Zn 44% | 0.68 | 1.41 | 1.39 | 1.16 |
| 31 | 6.36 | O 58% | 0.74 | 1.31 | 0.97 | 1.01 |
| 32 | 6.42 | O 76% | 1.54 | 1.46 | 0.76 | 1.25 |
| 33 | 6.72 | O 64% | 1.56 | 1.94 | 1.24 | 1.58 |
| 34 | 7.10 | O 64% | 0.83 | 0.77 | 1.41 | 1.00 |
| 35 | 7.33 | O 66% | 0.57 | 1.18 | 0.71 | 0.82 |
| 36 | 7.50 | O 58% | 1.12 | 1.45 | 0.99 | 1.19 |
| 37 | 7.73 | O 65% | 0.55 | 0.28 | 0.95 | 0.60 |
| 38 | 7.83 | O 60% | 0.97 | 1.91 | 0.82 | 1.23 |
| 39 | 7.97 | O 76% | 1.33 | 1.06 | 1.13 | 1.17 |
| 40 | 8.16 | O 72% | 0.57 | 0.80 | 0.87 | 0.74 |
| 41 | 8.60 | O 53% | 1.14 | 1.23 | 1.10 | 1.16 |
| 42 | 8.72 | O 74% | 0.48 | 0.78 | 0.92 | 0.73 |
| 43 | 9.19 | O 67% | 0.61 | 0.87 | 1.02 | 0.83 |
| 44 | 9.26 | O 79% | −0.18 | 0.55 | 0.49 | 0.29 |
| 45 | 9.43 | O 90% | −0.05 | 0.28 | 0.90 | 0.38 |
| 46 | 10.01 | O 75% | 0.34 | 0.87 | 0.86 | 0.69 |
| 47 | 10.12 | O 68% | 0.46 | 0.70 | 0.84 | 0.67 |
| 48 | 10.40 | O 76% | 0.58 | 0.83 | 0.69 | 0.70 |
| 49 | 10.77 | O 71% | 0.53 | 1.36 | 1.28 | 1.06 |
| 50 | 11.19 | O 79% | 1.02 | 0.81 | 0.59 | 0.81 |
| 51 | 11.52 | O 82% | 0.69 | 0.85 | 0.35 | 0.63 |
| 52 | 11.82 | O 75% | 0.82 | 0.58 | 0.59 | 0.66 |
| 53 | 11.95 | O 65% | 0.84 | 0.75 | 0.63 | 0.74 |
| 54 | 12.28 | O 73% | 0.69 | 0.80 | 0.79 | 0.76 |
| 55 | 12.80 | O 75% | 0.27 | 0.66 | 0.42 | 0.45 |
| 56 | 13.34 | O 87% | 0.48 | 0.65 | 0.69 | 0.61 |
| 57 | 13.64 | O 92% | 1.05 | 1.11 | 1.07 | 1.08 |
| 58 | 13.70 | O 89% | 0.92 | 0.90 | 1.03 | 0.95 |
| 59 | 13.98 | O 82% | 0.54 | 0.58 | 0.73 | 0.62 |
| 60 | 14.12 | O 80% | 0.26 | 0.50 | 0.32 | 0.36 |
| 61 | 14.36 | O 75% | 0.33 | 0.42 | 0.67 | 0.47 |
| 62 | 14.60 | O 86% | 0.60 | 0.57 | 0.39 | 0.52 |
| 63 | 14.66 | O 84% | 0.26 | 0.87 | 0.84 | 0.65 |
| 64 | 14.72 | O 81% | 0.36 | 0.42 | 0.23 | 0.34 |
| 65 | 15.12 | O 90% | 0.20 | 0.62 | 0.30 | 0.38 |
| 66 | 15.19 | O 61% | 0.16 | 0.27 | 0.17 | 0.20 |
| 67 | 15.30 | O 83% | 0.40 | 0.44 | 0.44 | 0.42 |
| 68 | 16.03 | O 65% | 0.26 | 0.18 | 0.40 | 0.28 |
| 69 | 16.04 | O 73% | 0.11 | 0.49 | 0.17 | 0.26 |
| 70 | 17.02 | O 73% | 0.51 | 0.51 | 0.63 | 0.55 |
| 71 | 17.11 | O 67% | 0.52 | 0.09 | 0.34 | 0.32 |
| 72 | 17.27 | O 75% | 0.64 | 0.28 | 0.50 | 0.47 |
| 73 | 17.76 | O 67% | 0.48 | 0.02 | 0.23 | 0.25 |
| 74 | 18.22 | O 77% | 0.49 | 0.69 | 0.65 | 0.61 |
| 75 | 18.35 | O 74% | 0.46 | 0.43 | 0.31 | 0.40 |
| 76 | 18.82 | O 77% | 0.32 | 0.70 | 0.49 | 0.51 |
| 77 | 18.83 | O 68% | 0.42 | 0.34 | 0.45 | 0.40 |
| 78 | 18.97 | O 75% | 0.34 | 0.71 | 0.44 | 0.50 |
| 79 | 19.64 | O 84% | 0.43 | 0.68 | 0.58 | 0.57 |
| 80 | 19.66 | O 76% | 0.33 | 0.47 | 0.36 | 0.39 |
| 81 | 20.02 | O 72% | 0.23 | 0.45 | 0.30 | 0.33 |
| 82 | 20.09 | O 71% | 0.19 | 0.38 | 0.58 | 0.38 |
| 83 | 20.74 | O 70% | 0.35 | 0.40 | 0.63 | 0.46 |
| 84 | 21.25 | O 70% | 0.49 | 0.54 | 0.68 | 0.57 |
| 85 | 25.57 | B 59% | 0.67 | 0.55 | 0.72 | 0.65 |
| 86 | 26.00 | B 57% | 0.59 | 0.53 | 0.69 | 0.60 |
| 87 | 27.11 | O 77% | 0.17 | 0.69 | 0.36 | 0.41 |
| 88 | 27.13 | O 76% | 0.14 | 0.67 | 0.33 | 0.38 |
| 89 | 28.03 | O 65% | 0.52 | 0.34 | 0.52 | 0.46 |
| 90 | 28.41 | O 61% | 0.45 | 0.49 | 0.47 | 0.47 |
| 91 | 29.21 | O 72% | 0.29 | 0.46 | 0.61 | 0.46 |
| 92 | 30.08 | O 69% | 0.38 | 0.68 | 0.45 | 0.50 |
| 93 | 30.24 | O 68% | 0.30 | 0.48 | 0.48 | 0.42 |
| 94 | 30.27 | O 45% | 0.18 | 0.20 | 0.27 | 0.21 |
| 95 | 30.70 | O 62% | 0.34 | 0.35 | 0.47 | 0.39 |
| 96 | 30.80 | O 64% | 0.49 | 0.33 | 0.31 | 0.38 |
| 97 | 31.17 | O 66% | 0.56 | 0.41 | 0.61 | 0.53 |
| 98 | 31.63 | O 60% | 0.40 | 0.32 | 0.40 | 0.37 |
| 99 | 31.67 | O 47% | 0.33 | 0.32 | 0.84 | 0.50 |
| 100 | 32.49 | O 68% | 0.02 | 0.35 | 0.12 | 0.16 |
| 101 | 32.60 | O 56% | 0.60 | 0.25 | 0.21 | 0.35 |
| 102 | 32.96 | O 73% | 0.12 | 0.26 | 0.05 | 0.14 |
| 103 | 33.36 | O 59% | 0.24 | 0.23 | −0.03 | 0.15 |
| 104 | 33.47 | O 66% | 0.16 | 0.24 | 0.02 | 0.14 |
| 105 | 33.74 | O 72% | 0.03 | 0.25 | 0.14 | 0.14 |
| 106 | 34.59 | O 59% | 0.03 | 0.24 | 0.25 | 0.17 |
| 107 | 34.60 | O 61% | −0.03 | 0.24 | 0.14 | 0.12 |
| 108 | 34.78 | O 69% | −0.16 | 0.18 | 0.19 | 0.07 |
| 109 | 34.85 | O 68% | −0.03 | 0.24 | 0.10 | 0.10 |
| 110 | 36.01 | O 60% | −0.15 | 0.33 | 0.41 | 0.20 |
| 111 | 36.94 | O 61% | 0.16 | 0.27 | 0.16 | 0.20 |
| 112 | 37.71 | O 60% | 0.22 | 0.42 | 0.18 | 0.27 |
| 113 | 37.99 | O 65% | 0.32 | 0.53 | 0.32 | 0.39 |
| 114 | 38.15 | O 60% | 0.27 | 0.45 | 0.30 | 0.34 |

Over the whole mesh, with the branches numbered by frequency at each wave vector:

| Branch | Range (THz) | Mean γ | Its standard deviation | Heat capacity at 300 K (k) | Mostly |
| --- | --- | --- | --- | --- | --- |
| 1 | 0.33i to 1.81 | −1.90 | 1.42 | 0.991 | Zn 48% |
| 2 | 0.33 to 1.98 | −0.98 | 0.63 | 0.995 | Zn 46% |
| 3 | 0.77 to 2.16 | −0.89 | 0.63 | 0.993 | Zn 49% |
| 4 | 1.77 to 2.32 | −0.78 | 0.65 | 0.991 | Zn 48% |
| 5 | 2.00 to 2.45 | −0.72 | 0.80 | 0.989 | Zn 47% |
| 6 | 2.20 to 2.67 | −0.34 | 0.48 | 0.987 | Zn 47% |
| 7 | 2.38 to 2.85 | −0.13 | 0.48 | 0.986 | Zn 47% |
| 8 | 2.47 to 2.93 | 0.02 | 0.34 | 0.984 | Zn 49% |
| 9 | 2.80 to 3.17 | 0.16 | 0.27 | 0.981 | Zn 49% |
| 10 | 3.00 to 3.42 | 0.33 | 0.24 | 0.978 | Zn 48% |
| 11 | 3.22 to 3.63 | 0.43 | 0.20 | 0.976 | Zn 47% |
| 12 | 3.42 to 3.72 | 0.42 | 0.23 | 0.974 | Zn 50% |
| 13 | 3.54 to 3.79 | 0.53 | 0.23 | 0.972 | Zn 46% |
| 14 | 3.62 to 4.00 | 0.56 | 0.23 | 0.970 | O 45% |
| 15 | 3.72 to 4.12 | 0.48 | 0.20 | 0.968 | O 48% |
| 16 | 3.86 to 4.25 | 0.55 | 0.17 | 0.965 | O 47% |
| 17 | 4.06 to 4.50 | 0.58 | 0.17 | 0.963 | O 50% |
| 18 | 4.21 to 4.54 | 0.57 | 0.19 | 0.960 | O 47% |
| 19 | 4.34 to 4.73 | 0.66 | 0.17 | 0.957 | O 50% |
| 20 | 4.51 to 4.86 | 0.66 | 0.16 | 0.954 | O 48% |
| 21 | 4.69 to 5.02 | 0.71 | 0.21 | 0.951 | O 50% |
| 22 | 4.87 to 5.13 | 0.75 | 0.20 | 0.949 | O 51% |
| 23 | 5.01 to 5.31 | 0.89 | 0.16 | 0.945 | O 50% |
| 24 | 5.09 to 5.40 | 0.94 | 0.19 | 0.943 | O 46% |
| 25 | 5.29 to 5.48 | 0.99 | 0.17 | 0.940 | Zn 48% |
| 26 | 5.42 to 5.69 | 0.88 | 0.22 | 0.937 | O 50% |
| 27 | 5.57 to 5.96 | 0.86 | 0.15 | 0.932 | O 52% |
| 28 | 5.78 to 6.09 | 0.99 | 0.15 | 0.929 | O 57% |
| 29 | 5.82 to 6.23 | 1.08 | 0.15 | 0.924 | O 60% |
| 30 | 6.19 to 6.39 | 1.26 | 0.19 | 0.920 | O 55% |
| 31 | 6.36 to 6.64 | 1.19 | 0.18 | 0.915 | O 61% |
| 32 | 6.42 to 6.74 | 1.18 | 0.10 | 0.912 | O 63% |
| 33 | 6.72 to 6.98 | 1.19 | 0.16 | 0.906 | O 65% |
| 34 | 6.90 to 7.25 | 1.17 | 0.17 | 0.899 | O 62% |
| 35 | 7.21 to 7.42 | 1.09 | 0.13 | 0.894 | O 66% |
| 36 | 7.27 to 7.62 | 1.12 | 0.13 | 0.889 | O 63% |
| 37 | 7.54 to 7.91 | 0.96 | 0.18 | 0.882 | O 65% |
| 38 | 7.68 to 7.98 | 1.03 | 0.12 | 0.878 | O 62% |
| 39 | 7.87 to 8.18 | 0.93 | 0.10 | 0.873 | O 64% |
| 40 | 8.05 to 8.26 | 0.95 | 0.07 | 0.870 | O 62% |
| 41 | 8.60 to 8.96 | 0.79 | 0.09 | 0.850 | O 67% |
| 42 | 8.75 to 9.26 | 0.67 | 0.10 | 0.842 | O 73% |
| 43 | 9.01 to 9.42 | 0.72 | 0.15 | 0.836 | O 70% |
| 44 | 9.26 to 9.54 | 0.57 | 0.10 | 0.831 | O 75% |
| 45 | 9.42 to 9.74 | 0.46 | 0.08 | 0.825 | O 81% |
| 46 | 9.53 to 10.08 | 0.67 | 0.09 | 0.817 | O 75% |
| 47 | 9.93 to 10.34 | 0.74 | 0.07 | 0.807 | O 73% |
| 48 | 10.24 to 10.50 | 0.71 | 0.09 | 0.799 | O 73% |
| 49 | 10.43 to 10.87 | 0.80 | 0.11 | 0.791 | O 72% |
| 50 | 10.71 to 11.20 | 0.76 | 0.06 | 0.777 | O 72% |
| 51 | 11.27 to 11.58 | 0.72 | 0.06 | 0.763 | O 80% |
| 52 | 11.40 to 11.81 | 0.72 | 0.06 | 0.757 | O 79% |
| 53 | 11.85 to 12.24 | 0.63 | 0.07 | 0.741 | O 68% |
| 54 | 12.07 to 12.28 | 0.73 | 0.04 | 0.735 | O 69% |
| 55 | 12.64 to 12.92 | 0.60 | 0.09 | 0.715 | O 77% |
| 56 | 12.81 to 13.33 | 0.62 | 0.08 | 0.704 | O 84% |
| 57 | 13.43 to 13.73 | 0.85 | 0.11 | 0.685 | O 88% |
| 58 | 13.50 to 13.79 | 1.03 | 0.10 | 0.682 | O 88% |
| 59 | 13.90 to 14.13 | 0.51 | 0.08 | 0.668 | O 82% |
| 60 | 14.10 to 14.30 | 0.46 | 0.08 | 0.662 | O 83% |
| 61 | 14.26 to 14.50 | 0.47 | 0.05 | 0.655 | O 82% |
| 62 | 14.46 to 14.67 | 0.41 | 0.05 | 0.649 | O 83% |
| 63 | 14.57 to 14.81 | 0.50 | 0.08 | 0.643 | O 83% |
| 64 | 14.64 to 14.88 | 0.56 | 0.09 | 0.641 | O 82% |
| 65 | 15.01 to 15.30 | 0.37 | 0.06 | 0.627 | O 74% |
| 66 | 15.15 to 15.55 | 0.45 | 0.06 | 0.619 | O 84% |
| 67 | 15.35 to 15.73 | 0.39 | 0.07 | 0.612 | O 79% |
| 68 | 15.71 to 16.09 | 0.29 | 0.03 | 0.598 | O 69% |
| 69 | 16.08 to 16.80 | 0.28 | 0.03 | 0.581 | O 69% |
| 70 | 16.62 to 17.09 | 0.40 | 0.07 | 0.562 | O 70% |
| 71 | 17.02 to 17.49 | 0.46 | 0.06 | 0.550 | O 75% |
| 72 | 17.27 to 17.66 | 0.46 | 0.03 | 0.541 | O 76% |
| 73 | 17.67 to 18.04 | 0.29 | 0.02 | 0.529 | O 68% |
| 74 | 18.01 to 18.33 | 0.48 | 0.08 | 0.517 | O 72% |
| 75 | 18.37 to 18.69 | 0.45 | 0.04 | 0.504 | O 73% |
| 76 | 18.51 to 18.82 | 0.42 | 0.04 | 0.498 | O 71% |
| 77 | 18.86 to 19.05 | 0.52 | 0.04 | 0.490 | O 76% |
| 78 | 18.96 to 19.42 | 0.51 | 0.06 | 0.484 | O 76% |
| 79 | 19.61 to 19.77 | 0.49 | 0.03 | 0.465 | O 81% |
| 80 | 19.66 to 19.81 | 0.44 | 0.02 | 0.463 | O 79% |
| 81 | 19.87 to 20.14 | 0.37 | 0.03 | 0.454 | O 73% |
| 82 | 20.04 to 20.60 | 0.40 | 0.03 | 0.446 | O 73% |
| 83 | 20.76 to 21.13 | 0.46 | 0.02 | 0.422 | O 70% |
| 84 | 21.12 to 21.32 | 0.52 | 0.02 | 0.414 | O 69% |
| 85 | 25.60 to 25.96 | 0.60 | 0.02 | 0.285 | B 57% |
| 86 | 25.82 to 26.18 | 0.57 | 0.02 | 0.278 | B 56% |
| 87 | 27.09 to 27.29 | 0.41 | 0.01 | 0.251 | O 76% |
| 88 | 27.16 to 27.55 | 0.44 | 0.02 | 0.247 | O 75% |
| 89 | 28.03 to 28.26 | 0.45 | 0.01 | 0.230 | O 63% |
| 90 | 28.23 to 28.43 | 0.45 | 0.01 | 0.226 | O 62% |
| 91 | 29.22 to 29.69 | 0.45 | 0.01 | 0.203 | O 71% |
| 92 | 29.70 to 30.15 | 0.42 | 0.02 | 0.194 | O 65% |
| 93 | 30.23 to 30.39 | 0.41 | 0.07 | 0.187 | O 58% |
| 94 | 30.30 to 30.56 | 0.42 | 0.04 | 0.186 | O 59% |
| 95 | 30.57 to 30.89 | 0.38 | 0.02 | 0.181 | O 65% |
| 96 | 30.62 to 31.14 | 0.43 | 0.05 | 0.177 | O 66% |
| 97 | 31.06 to 31.47 | 0.41 | 0.06 | 0.171 | O 63% |
| 98 | 31.24 to 31.65 | 0.35 | 0.02 | 0.167 | O 61% |
| 99 | 31.71 to 32.55 | 0.35 | 0.04 | 0.158 | O 58% |
| 100 | 31.85 to 32.61 | 0.33 | 0.02 | 0.154 | O 59% |
| 101 | 32.66 to 33.36 | 0.18 | 0.03 | 0.143 | O 66% |
| 102 | 33.01 to 33.51 | 0.14 | 0.02 | 0.139 | O 66% |
| 103 | 33.32 to 33.66 | 0.15 | 0.01 | 0.136 | O 64% |
| 104 | 33.49 to 33.88 | 0.15 | 0.02 | 0.134 | O 66% |
| 105 | 33.67 to 34.48 | 0.18 | 0.03 | 0.130 | O 63% |
| 106 | 34.24 to 34.70 | 0.14 | 0.02 | 0.122 | O 63% |
| 107 | 34.53 to 35.00 | 0.11 | 0.03 | 0.120 | O 66% |
| 108 | 34.77 to 35.11 | 0.09 | 0.04 | 0.117 | O 66% |
| 109 | 34.86 to 36.01 | 0.20 | 0.04 | 0.110 | O 59% |
| 110 | 35.42 to 36.68 | 0.19 | 0.03 | 0.107 | O 58% |
| 111 | 36.93 to 37.82 | 0.23 | 0.02 | 0.093 | O 61% |
| 112 | 37.24 to 37.99 | 0.23 | 0.03 | 0.089 | O 60% |
| 113 | 38.00 to 38.61 | 0.37 | 0.02 | 0.083 | O 63% |
| 114 | 38.18 to 39.35 | 0.34 | 0.03 | 0.079 | O 62% |

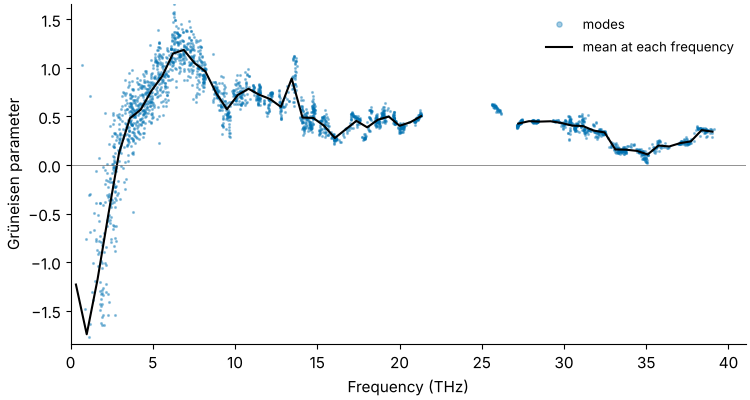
The volume Grüneisen parameters of 2,500 modes of S1 picked at random from the mesh, of which 19 lie outside the plot. A positive one softens as the crystal swells. Modes with a negative one hold 9.6% of the heat capacity at 300 K.

### Expansion to first order

Warming at a fixed cell builds up a thermal pressure, positive in compression, whose slope with temperature is Σ c·γᵢ/V over the modes, where c is a mode's heat capacity. Letting the cell yield turns that into α = S·Σ c·γ/V. At 300 K, Cv = 1.8675 k per atom and V = 11.230 Å³ per atom, so Cv/V = 2.2959 MPa/K.

| Direction | γ, weighted by heat capacity | Thermal pressure's slope (MPa/K) | α (10⁻⁶/K) |
| --- | --- | --- | --- |
| xx | 0.484 | 1.110 | 8.36 |
| yy | 0.449 | 1.031 | 0.38 |
| zz | 0.601 | 1.380 | 7.11 |
| yz | 0.000 | 0.000 | 0.00 |
| xz | −0.090 | −0.207 | −0.26 |
| xy | 0.000 | 0.000 | 0.00 |

The first three add up to a volume coefficient of 15.8×10⁻⁶/K, and the shears are engineering strains. The tensor's principal values are 0.4, 7.1, 8.4×10⁻⁶/K. Zero-point motion alone swells the static cell by 0.75% in volume. The heat capacity at constant pressure adds T·V·α·C·α, which is 0.0048 k per atom at 300 K.

| T (K) | γ = αBV/Cv | α along a (10⁻⁶/K) | along b | along c | α volume | Volume over the static one (%) | Cp (J/(K mol of atoms)) |
| --- | --- | --- | --- | --- | --- | --- | --- |
| 30 | −0.528 | −0.77 | −0.75 | 0.53 | −1.17 | 0.750 | 1.022 |
| 40 | −0.215 | −0.27 | −1.24 | 0.87 | −0.84 | 0.749 | 1.806 |
| 50 | −0.011 | 0.45 | −1.59 | 1.25 | −0.06 | 0.749 | 2.637 |
| 75 | 0.256 | 2.30 | −1.88 | 2.26 | 2.57 | 0.752 | 4.647 |
| 100 | 0.371 | 3.74 | −1.72 | 3.21 | 5.16 | 0.761 | 6.439 |
| 125 | 0.425 | 4.82 | −1.42 | 4.03 | 7.38 | 0.777 | 8.029 |
| 150 | 0.452 | 5.67 | −1.09 | 4.72 | 9.25 | 0.798 | 9.451 |
| 200 | 0.473 | 6.90 | −0.50 | 5.79 | 12.14 | 0.852 | 11.883 |
| 250 | 0.475 | 7.76 | −0.02 | 6.59 | 14.25 | 0.918 | 13.889 |
| 300 | 0.472 | 8.36 | 0.38 | 7.20 | 15.84 | 0.994 | 15.567 |
| 350 | 0.466 | 8.80 | 0.70 | 7.68 | 17.07 | 1.076 | 16.973 |
| 400 | 0.461 | 9.13 | 0.98 | 8.05 | 18.03 | 1.164 | 18.147 |
| 450 | 0.456 | 9.37 | 1.20 | 8.36 | 18.79 | 1.256 | 19.125 |
| 500 | 0.452 | 9.56 | 1.39 | 8.60 | 19.39 | 1.351 | 19.938 |
| 600 | 0.445 | 9.82 | 1.68 | 8.97 | 20.28 | 1.550 | 21.185 |
| 700 | 0.440 | 9.98 | 1.89 | 9.21 | 20.88 | 1.756 | 22.070 |
| 800 | 0.437 | 10.09 | 2.03 | 9.39 | 21.30 | 1.967 | 22.714 |
| 900 | 0.435 | 10.17 | 2.14 | 9.52 | 21.60 | 2.182 | 23.195 |
| 1000 | 0.433 | 10.23 | 2.22 | 9.61 | 21.83 | 2.399 | 23.564 |

Under 30 K the mesh is too coarse for the few modes that count.

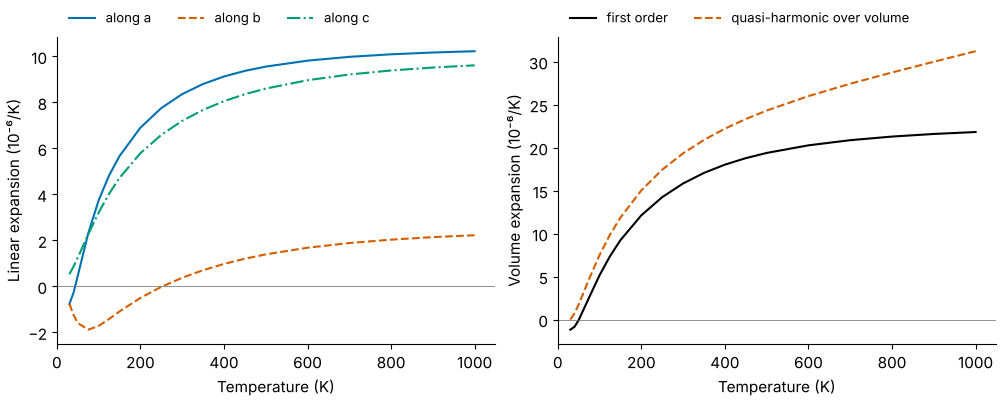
The coefficients of thermal expansion of S1, along the conventional cell's axes to first order (left) and of its volume (right). The quasi-harmonic curve ends where its least free energy leaves the volumes in the fit, or at 1,000 K.

### The quasi-harmonic approximation over volume

At each of these volumes the cell's shape and the atoms were relaxed in the static potential, and the phonons were calculated again. Energies are in meV per atom, the static one being measured from the static minimum.

| Change (%) | Volume (Å³/atom) | Static energy | Static pressure (GPa) | Lowest mode (THz) | Mean (THz) | Phonons' free energy at 0 K | 300 K | 600 K | 900 K | In the fit |
| --- | --- | --- | --- | --- | --- | --- | --- | --- | --- | --- |
| −3.5 | 10.837 | 3.03 | 2.559 | 0.43i | 16.048 | 99.55 | 76.75 | 6.42 | −97.07 | yes |
| −2.0 | 11.006 | 0.96 | 1.394 | 0.38i | 15.960 | 99.01 | 75.98 | 5.20 | −98.80 | yes |
| −1.0 | 11.118 | 0.24 | 0.681 | 0.37i | 15.903 | 98.65 | 75.45 | 4.34 | −100.03 | yes |
| 0.0 | 11.230 | 0.00 | 0.000 | 0.32i | 15.847 | 98.31 | 74.99 | 3.63 | −101.02 | yes |
| 1.0 | 11.343 | 0.24 | −0.689 | 0.33i | 15.787 | 97.94 | 74.52 | 2.89 | −102.06 | yes |
| 2.0 | 11.455 | 0.97 | −1.395 | 0.38i | 15.722 | 97.53 | 73.95 | 1.98 | −103.34 | yes |
| 3.5 | 11.624 | 2.96 | −2.395 | 0.35i | 15.625 | 96.93 | 73.12 | 0.68 | −105.19 | yes |
| 5.0 | 11.792 | 6.00 | −3.375 | 0.35i | 15.526 | 96.31 | 72.24 | −0.72 | −107.17 | yes |
| 7.0 | 12.017 | 11.61 | −4.617 | 0.33i | 15.389 | 95.47 | 70.98 | −2.76 | −110.07 | yes |
| 9.5 | 12.297 | 20.98 | −6.049 | 0.37i | 15.217 | 94.40 | 69.21 | −5.69 | −114.25 | yes |

Modes that are imaginary or under 0.1 THz are left out of the sums, and take their entropy with them. So the fit uses the longest run of volumes round the static one in which a real lowest mode keeps a third of its frequency, the share that is left out changes by under 0.05%, the cell relaxed, and the results lie on smooth curves.

The static energy is fitted by a third-order Birch–Murnaghan curve, which gives the calculated pressures within 0.05 GPa, and the phonons' free energy by a parabola, which misses it at 300 K by at most 0.073 meV per atom. Their sum F is least at the equilibrium volume. There B = V·∂²F/∂V², α = (∂s/∂V)/B with s the entropy, and Cp = Cv + T·V·B·α².

| T (K) | Volume (Å³/atom) | B (GPa) | α volume (10⁻⁶/K) | The same to first order | Cp (J/(K mol of atoms)) |
| --- | --- | --- | --- | --- | --- |
| 0 | 11.3159 | 68.6 | 0.0 | 0.0 | 0.000 |
| 50 | 11.3159 | 68.5 | 1.7 | −0.1 | 2.650 |
| 75 | 11.3166 | 68.4 | 4.7 | 2.6 | 4.677 |
| 100 | 11.3184 | 68.3 | 7.5 | 5.2 | 6.477 |
| 125 | 11.3210 | 68.1 | 9.9 | 7.4 | 8.072 |
| 150 | 11.3239 | 67.9 | 11.9 | 9.2 | 9.497 |
| 200 | 11.3316 | 67.5 | 15.0 | 12.1 | 11.933 |
| 250 | 11.3411 | 67.1 | 17.4 | 14.3 | 13.942 |
| 300 | 11.3513 | 66.7 | 19.4 | 15.8 | 15.624 |
| 350 | 11.3630 | 66.3 | 20.9 | 17.1 | 17.034 |
| 400 | 11.3750 | 65.8 | 22.2 | 18.0 | 18.212 |
| 450 | 11.3882 | 65.3 | 23.3 | 18.8 | 19.194 |
| 500 | 11.4017 | 64.9 | 24.3 | 19.4 | 20.013 |
| 600 | 11.4305 | 63.9 | 26.0 | 20.3 | 21.273 |
| 700 | 11.4612 | 62.9 | 27.4 | 20.9 | 22.175 |
| 800 | 11.4933 | 61.9 | 28.8 | 21.3 | 22.840 |
| 900 | 11.5272 | 60.9 | 30.0 | 21.6 | 23.348 |
| 1000 | 11.5626 | 59.8 | 31.2 | 21.8 | 23.749 |

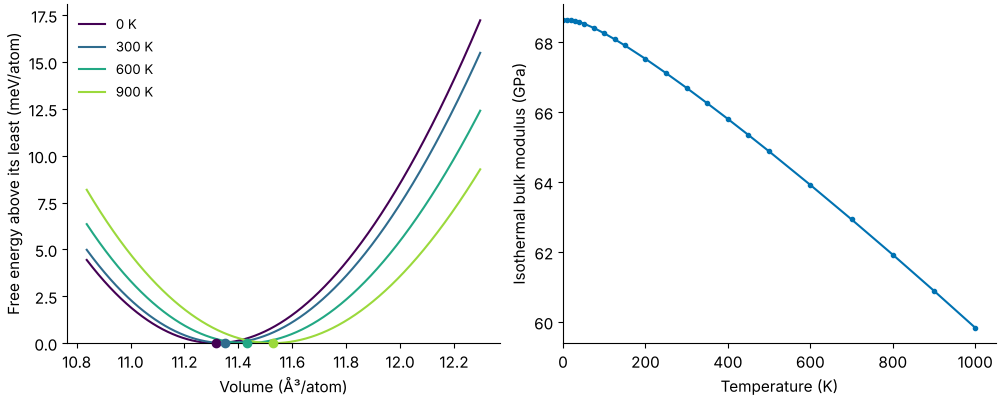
The fitted quasi-harmonic free energy of S1 against volume, each curve measured from its own lowest value, with a dot on each minimum that lies inside the range (left). The bulk modulus is the curvature at the minimum (right).

### Error bars

The first-order calculation was repeated with a supercell of 1482 atoms, a mesh of 6×6×4 and strains of ±1.0%. Its lowest mode is 0.48 THz. At 300 K the two runs give the following.

| Run | α along a (10⁻⁶/K) | along b | along c | α volume | γ = αBV/Cv | Static B (GPa) | Cp (J/(K mol of atoms)) | Entropy (J/(K mol of atoms)) |
| --- | --- | --- | --- | --- | --- | --- | --- | --- |
| Main | 8.36 | 0.38 | 7.20 | 15.84 | 0.47 | 68.33 | 15.57 | 16.13 |
| Repeated | 9.50 | −0.27 | 7.27 | 16.15 | 0.48 | 68.45 | 15.57 | 16.14 |

The fit over volume was repeated without an outer volume.

| Fit | B (GPa) | α volume (10⁻⁶/K) |
| --- | --- | --- |
| All volumes | 66.69 | 19.35 |
| Without the smallest | 66.29 | 18.48 |
| Without the largest | 67.28 | 19.13 |

The potential was tested against r²SCAN+rVV10 in a cell of 38 atoms of S1, at rest and with every atom moved at random by about 0.06 Å along each axis, one way and then the opposite way. The part of the forces that changes sign is harmonic, and the part that keeps its sign is anharmonic.

| Part | DFT's rms force (eV/Å) | The potential's over DFT's, by least squares | Rms miss |
| --- | --- | --- | --- |
| Harmonic | 2.2309 | 1.02 | 3% |
| Anharmonic | 0.6163 | 1.00 | 2% |

Scaling each set of constants to match DFT gives a further row. The expansion goes as the cubic constants over the square of the harmonic ones, γ as their plain ratio, B as the harmonic ones, and the entropy as −1.5R times their logarithm.

| Value | Source | Arithmetic | Change |
| --- | --- | --- | --- |
| Volume expansion, first order (10⁻⁶/K) | supercell, mesh and strain | 16.15 − 15.84 | 0.31 |
| Volume expansion, first order (10⁻⁶/K) | the two theories | 19.35 − 15.84 | 3.51 |
| Volume expansion, first order (10⁻⁶/K) | the potential against DFT | 15.84 × (1.02²/1.00 − 1) | 0.64 |
| Volume expansion, quasi-harmonic over volume (10⁻⁶/K) | the two theories | 15.84 − 19.35 | −3.51 |
| Volume expansion, quasi-harmonic over volume (10⁻⁶/K) | the fit's range | 18.48 − 19.35 | −0.87 |
| Volume expansion, quasi-harmonic over volume (10⁻⁶/K) | the potential against DFT | 19.35 × (1.02²/1.00 − 1) | 0.78 |
| Grüneisen parameter, αBV/Cv | supercell, mesh and strain | 0.48 − 0.47 | 0.01 |
| Grüneisen parameter, αBV/Cv | the two theories | 3.51 × 0.0298, which is BV/Cv in 10⁶ K | 0.10 |
| Grüneisen parameter, αBV/Cv | the potential against DFT | 0.47 × (1.02/1.00 − 1) | 0.01 |
| Cp (J/(K mol of atoms)) | supercell, mesh and strain | 15.57 − 15.57 | 0.00 |
| Cp (J/(K mol of atoms)) | the expansion's bar | 2 × 3.58/15.84 × 0.04, which is Cp − Cv | 0.02 |
| Vibrational entropy (J/(K mol of atoms)) | supercell, mesh and strain | 16.14 − 16.13 | 0.01 |
| Vibrational entropy (J/(K mol of atoms)) | the potential against DFT | 1.5R × ln 1.02 | 0.25 |
| Static bulk modulus (GPa) | supercell, mesh and strain | 68.45 − 68.33 | 0.12 |
| Static bulk modulus (GPa) | the potential against DFT | 68.33 × (1/1.02 − 1) | −1.34 |
| Bulk modulus, quasi-harmonic over volume (GPa) | the fit's range | 67.28 − 66.69 | 0.59 |
| Bulk modulus, quasi-harmonic over volume (GPa) | the potential against DFT | 66.69 × (1/1.02 − 1) | −1.31 |

A value's bar is the root of the sum of the squares of its changes, and at least one in the last place that is printed.

## The polymorph's values

| At 300 K | Value | Error bar | The bar covers |
| --- | --- | --- | --- |
| Volume expansion, first order (10⁻⁶/K) | 15.8 | ±3.6 | supercell, mesh and strain; the two theories; the potential against DFT |
| Volume expansion, quasi-harmonic over volume (10⁻⁶/K) | 19.4 | ±3.7 | the two theories; the fit's range; the potential against DFT |
| Grüneisen parameter, αBV/Cv | 0.47 | ±0.10 | supercell, mesh and strain; the two theories; the potential against DFT |
| Cp (J/(K mol of atoms)) | 15.57 | ±0.02 | supercell, mesh and strain; the expansion's bar |
| Vibrational entropy (J/(K mol of atoms)) | 16.13 | ±0.25 | supercell, mesh and strain; the potential against DFT |
| Static bulk modulus (GPa) | 68.3 | ±1.3 | supercell, mesh and strain; the potential against DFT |
| Bulk modulus, quasi-harmonic over volume (GPa) | 66.7 | ±1.4 | the fit's range; the potential against DFT |
| Cp (J/(g K)) | 0.601 | ±0.001 | supercell, mesh and strain; the expansion's bar |
| Debye temperature of the hot limit, from the mean square frequency (K) | 1199 | not calculated | nothing |

The linear expansion of S1 at 300 K, to first order and in 10⁻⁶/K, is:

| Run | Along a | Along b | Along c | Least principal value | Middle | Greatest |
| --- | --- | --- | --- | --- | --- | --- |
| Main | 8.4 | 0.4 | 7.2 | 0.4 | 7.1 | 8.4 |
| Repeated with other settings | 9.5 | −0.3 | 7.3 | −0.3 | 6.8 | 9.7 |

As a test, six supercells were drawn from the harmonic phonons' own distribution of displacements, with zero-point motion. This is the rms force that the harmonic constants miss in them, as a share of the whole, at the first of 100, 300 and 600 K where it passes 40%. The test's supercell is smaller than the phonons', and has harmonic constants of its own. A large share need not shift an element's mean frequency much.

| T (K) | All atoms of S1 | B | O | P | Zn |
| --- | --- | --- | --- | --- | --- |
| 600 | 30% | 26% | 32% | 26% | 44% |

No bar covers anharmonicity beyond the quasi-harmonic level or the functional's error. The test against DFT enters only as overall ratios of the forces in a fixed cell, and strains nothing, so the potential's error can be far over these bars, most of all in the bulk modulus. Even at 100 K the two routes give 5.2 and 7.5 × 10⁻⁶/K for S1, so their difference may be partly numerical. With the force constants interpolated between the supercell's own wave vectors, S1 has imaginary modes down to 0.33i THz, which are left out of any sum that meets them. At q = (−2/31, −2/31, −3/31) in the conventional cell's reciprocal axes, interpolation gives 0.33i THz, and a supercell that holds that wave vector gives 0.51 THz. So that mode is an artefact of the interpolation. False softness tends to overstate the atoms' thermal motion, and makes other values that hang on the lowest modes less sure. For Zn in S1 44% of the rms force isn't harmonic at 600 K, so that element's motion is rough from there. No separate long-range electric term is added to the phonons, so the splitting of longitudinal from transverse optical modes is missing at Γ and rough near it. Values above room temperature assume that the phase survives.
